# The melt: density, structure, diffusion, conductivity and viscosity: Cs2SrRhCl7, polymorph S1

The nominal charges in Cs2SrRhCl7 are Cs +1, Sr +2, Rh +3 and Cl -1.

Classical molecular dynamics of the melt in a learned interatomic potential, with diffusion from mean squared displacements and viscosity from the Green–Kubo relation. A melt has no memory of a polymorph, so this holds for the composition. The box holds 264 atoms for 246 ps, so the melt cannot part into two liquids or lose a gas as a real one might, and diffusion in so small a box is somewhat too slow. The nuclei are classical, and the potential has no explicit electrons.

A box of 264 atoms was melted at 2070 K and drawn out into a cube. Copies were run at 1.05, 1.2 and 1.35 times 1470 K, from which a slab of polymorph S1 showed signs of melting beside its melt in the runs on the crystal. The melting point may lie well below that. Each settled for 36 ps and was measured for 60 ps at zero pressure, and then ran for 150 ps at its mean volume with a weak thermostat. The time step was 3 fs.

A run is left out if it swelled to over 2.5 times the volume of the crystal at rest, as when something boils off, or if its volume drifted steadily by over 6% from the first three tenths of the measured stretch to the last three. So is any run hotter than one that swelled. A first set of runs, a third as long, had not settled. So here a run may drift by up to 12%, and must agree with the first within their combined error.

| T (K) | Volume over the crystal's | In a shorter run | Drift (%) | Kept |
| --- | --- | --- | --- | --- |
| 1540 | 1.49 ± 0.04 | 1.51 ± 0.06 | 6.0 | yes |
| 1760 | 1.80 ± 0.06 | 1.69 ± 0.04 | 7.8 | no |
| 1980 | 2.27 ± 0.04 | 1.97 ± 0.08 | -1.2 | no |

At 1540 K the volume still changed by over 3%, so the values there are rough.

## Density and heat capacity

The enthalpy is measured from the crystal at rest, whose volume is 29.03 Å³ per atom. Errors are from five blocks, and are doubled, since a melt's blocks are correlated. The density is 1.66054 × 64.044/V, where 64.044 is the mean atomic mass.

| T set (K) | T found (K) | Enthalpy (meV/atom) | V (Å³/atom) | Density (g/cm³) |
| --- | --- | --- | --- | --- |
| 1540 | 1554 | 613.0 ± 7.6 | 43.18 ± 1.18 | 2.463 ± 0.067 |

A melt that is still settling, or boiling, shows a drift. These are successive tenths of each measured stretch, as the enthalpy and V.

| Tenth | 1540 K |
| --- | --- |
| 1 | 596.5, 40.89 |
| 2 | 605.7, 41.70 |
| 3 | 616.6, 43.07 |
| 4 | 621.4, 43.56 |
| 5 | 615.4, 41.90 |
| 6 | 624.7, 43.39 |
| 7 | 606.3, 44.07 |
| 8 | 607.9, 43.45 |
| 9 | 628.1, 45.03 |
| 10 | 608.2, 44.78 |

## Structure

g(r) is the density of one element's atoms at a distance r from another's, over their mean density. It was gathered in steps of 0.05 Å, and is printed in steps of 0.1 Å from the first that isn't empty.

At 1540 K:

| r (Å) | Cl–Cl | Cl–Sr | Cl–Rh | Cl–Cs | Sr–Sr | Sr–Rh | Sr–Cs | Rh–Rh | Rh–Cs | Cs–Cs |
| --- | --- | --- | --- | --- | --- | --- | --- | --- | --- | --- |
| 1.85 | 0.01 | 0 | 0 | 0 | 0 | 0 | 0 | 0 | 0 | 0 |
| 1.95 | 0.05 | 0 | 0.01 | 0 | 0 | 0 | 0 | 0 | 0 | 0 |
| 2.05 | 0.04 | 0 | 0.49 | 0 | 0 | 0 | 0 | 0 | 0 | 0 |
| 2.15 | 0.02 | 0 | 4.54 | 0 | 0 | 0 | 0 | 0.02 | 0 | 0 |
| 2.25 | 0 | 0 | 12.21 | 0 | 0 | 0 | 0 | 0 | 0 | 0 |
| 2.35 | 0 | 0.04 | 14.91 | 0 | 0 | 0 | 0 | 0.06 | 0 | 0 |
| 2.45 | 0 | 0.45 | 10.40 | 0 | 0 | 0 | 0 | 0.10 | 0 | 0 |
| 2.55 | 0.01 | 1.59 | 5.58 | 0 | 0 | 0 | 0 | 0.14 | 0 | 0 |
| 2.65 | 0.05 | 3.53 | 2.56 | 0.01 | 0 | 0 | 0 | 0.12 | 0 | 0 |
| 2.75 | 0.16 | 5.17 | 1.22 | 0.09 | 0 | 0.01 | 0 | 0.25 | 0 | 0 |
| 2.85 | 0.43 | 5.39 | 0.61 | 0.33 | 0 | 0.01 | 0 | 0.71 | 0 | 0 |
| 2.95 | 0.88 | 4.88 | 0.31 | 0.79 | 0 | 0.01 | 0 | 1.82 | 0 | 0 |
| 3.05 | 1.39 | 3.87 | 0.20 | 1.37 | 0 | 0.07 | 0 | 2.74 | 0.01 | 0 |
| 3.15 | 1.91 | 2.93 | 0.14 | 1.84 | 0 | 0.16 | 0 | 3.39 | 0.03 | 0.01 |
| 3.25 | 2.19 | 2.15 | 0.09 | 2.14 | 0 | 0.34 | 0 | 3.05 | 0.03 | 0.01 |
| 3.35 | 2.27 | 1.57 | 0.08 | 2.27 | 0.04 | 0.56 | 0.01 | 2.30 | 0.04 | 0.04 |
| 3.45 | 2.16 | 1.18 | 0.07 | 2.24 | 0.03 | 0.97 | 0.02 | 1.70 | 0.07 | 0.07 |
| 3.55 | 1.90 | 0.94 | 0.09 | 2.09 | 0.08 | 1.46 | 0.05 | 1.50 | 0.12 | 0.14 |
| 3.65 | 1.69 | 0.80 | 0.08 | 1.91 | 0.28 | 1.95 | 0.09 | 1.21 | 0.22 | 0.20 |
| 3.75 | 1.40 | 0.66 | 0.09 | 1.68 | 0.39 | 2.17 | 0.17 | 0.76 | 0.34 | 0.32 |
| 3.85 | 1.20 | 0.59 | 0.11 | 1.53 | 0.59 | 2.48 | 0.20 | 0.55 | 0.51 | 0.42 |
| 3.95 | 1.05 | 0.50 | 0.14 | 1.31 | 0.85 | 2.50 | 0.33 | 0.47 | 0.74 | 0.50 |
| 4.05 | 0.97 | 0.49 | 0.18 | 1.22 | 1.28 | 2.35 | 0.48 | 0.38 | 0.97 | 0.54 |
| 4.15 | 0.88 | 0.48 | 0.23 | 1.08 | 1.47 | 2.22 | 0.60 | 0.37 | 1.30 | 0.66 |
| 4.25 | 0.84 | 0.47 | 0.29 | 1.00 | 1.92 | 2.02 | 0.78 | 0.37 | 1.44 | 0.76 |
| 4.35 | 0.84 | 0.45 | 0.37 | 0.93 | 1.91 | 1.70 | 0.89 | 0.44 | 1.70 | 0.82 |
| 4.45 | 0.87 | 0.45 | 0.45 | 0.87 | 2.28 | 1.49 | 1.06 | 0.37 | 1.97 | 0.88 |
| 4.55 | 0.97 | 0.50 | 0.58 | 0.82 | 2.14 | 1.28 | 1.24 | 0.32 | 2.05 | 1.00 |
| 4.65 | 1.08 | 0.51 | 0.70 | 0.81 | 2.01 | 1.15 | 1.40 | 0.36 | 2.14 | 1.07 |
| 4.75 | 1.11 | 0.53 | 0.79 | 0.76 | 2.04 | 1.12 | 1.47 | 0.26 | 2.12 | 1.09 |
| 4.85 | 1.00 | 0.57 | 0.85 | 0.76 | 1.89 | 0.98 | 1.53 | 0.21 | 2.06 | 1.13 |
| 4.95 | 0.91 | 0.65 | 0.95 | 0.74 | 1.94 | 0.84 | 1.64 | 0.18 | 1.94 | 1.18 |
| 5.05 | 0.84 | 0.69 | 0.96 | 0.73 | 1.78 | 0.85 | 1.61 | 0.15 | 1.85 | 1.23 |
| 5.15 | 0.80 | 0.76 | 0.99 | 0.74 | 1.69 | 0.70 | 1.68 | 0.15 | 1.83 | 1.22 |
| 5.25 | 0.80 | 0.84 | 1.03 | 0.76 | 1.83 | 0.70 | 1.63 | 0.13 | 1.74 | 1.34 |
| 5.35 | 0.82 | 0.90 | 1.02 | 0.78 | 1.53 | 0.65 | 1.71 | 0.14 | 1.62 | 1.21 |
| 5.45 | 0.83 | 0.98 | 1.06 | 0.80 | 1.43 | 0.57 | 1.56 | 0.12 | 1.60 | 1.25 |
| 5.55 | 0.85 | 1.02 | 1.07 | 0.84 | 1.34 | 0.54 | 1.54 | 0.16 | 1.48 | 1.24 |
| 5.65 | 0.88 | 1.07 | 1.05 | 0.89 | 1.28 | 0.45 | 1.57 | 0.20 | 1.35 | 1.26 |
| 5.75 | 0.88 | 1.07 | 1.04 | 0.92 | 1.11 | 0.44 | 1.60 | 0.21 | 1.30 | 1.24 |
| 5.85 | 0.91 | 1.11 | 1.02 | 0.97 | 1.01 | 0.50 | 1.50 | 0.30 | 1.19 | 1.28 |
| 5.95 | 0.92 | 1.13 | 1.00 | 1.04 | 0.99 | 0.44 | 1.36 | 0.34 | 1.12 | 1.24 |

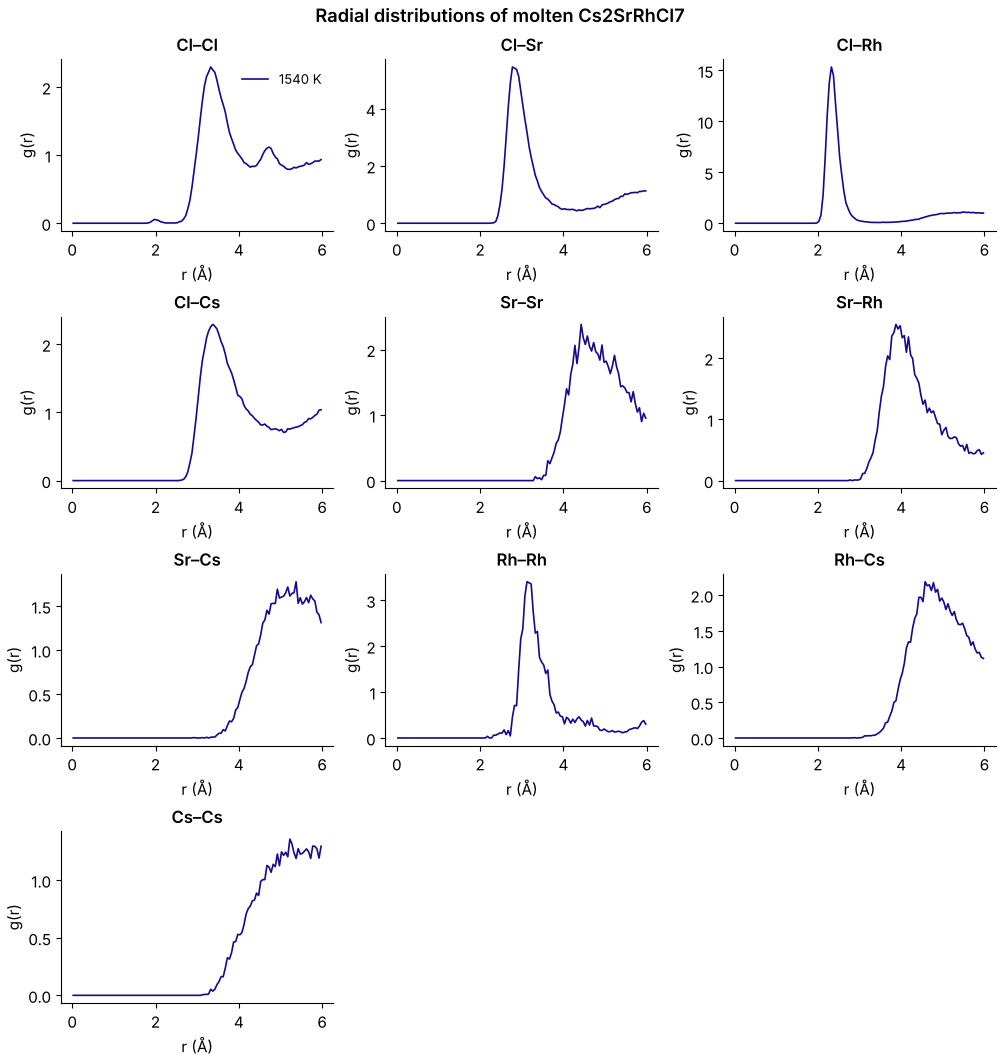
The radial distribution of each pair of elements in molten Cs2SrRhCl7, at 1540 K.

The number of neighbours is the integral of 4πr²ρ g(r) out to the minimum after the first peak, on the finer steps. A peak under 0.8 doesn't count, and a pair is left out unless g(r), smoothed, then falls to under 1 and under 0.6 of the peak within the range gathered.

| T (K) | Pair | Peak (Å) | Height | Minimum (Å) | Of the second round the first | Of the first round the second |
| --- | --- | --- | --- | --- | --- | --- |
| 1540 | Cl–Cl | 3.33 | 2.3 | 5.25 | 8.65 | 8.65 |
| 1540 | Cl–Sr | 2.78 | 5.5 | 4.40 | 0.96 | 6.75 |
| 1540 | Cl–Rh | 2.33 | 15.3 | 3.45 | 0.81 | 5.67 |
| 1540 | Cl–Cs | 3.38 | 2.3 | 5.10 | 2.29 | 8.01 |
| 1540 | Sr–Rh | 3.88 | 2.6 | 5.75 | 1.60 | 1.60 |
| 1540 | Rh–Rh | 3.12 | 3.4 | 5.45 | 0.81 | 0.81 |

The same integral, out to about a covalent bond's length, shows bonds between elements that were given negative nominal charges, which those charges don't allow for. The crystal's are counted for as many atoms. All runs began from one melt, so any beyond the crystal's may have formed while that was made.

| T (K) | Pair | Within (Å) | Bonds in the box |
| --- | --- | --- | --- |
| crystal at rest | Cl–Cl | 2.30 | 0.0 |
| 1540 | Cl–Cl | 2.30 | 0.8 |

## Diffusion

The mean squared displacement of Cl, in Å²:

| Time (ps) | 1540 K |
| --- | --- |
| 0.1 | 0.57 |
| 0.2 | 1.17 |
| 0.4 | 2.34 |
| 0.7 | 3.93 |
| 1.2 | 6.27 |
| 2.3 | 10.56 |
| 4.3 | 17.21 |
| 8.0 | 28.17 |
| 15.0 | 46.99 |
| 22.5 | 66.51 |
| 30.0 | 86.19 |
| 37.5 | 107.36 |
| 45.0 | 127.51 |
| 52.5 | 150.29 |
| 60.0 | 172.01 |

The mean squared displacement of Sr, in Å²:

| Time (ps) | 1540 K |
| --- | --- |
| 0.1 | 0.31 |
| 0.2 | 0.78 |
| 0.4 | 1.54 |
| 0.7 | 2.58 |
| 1.2 | 4.14 |
| 2.3 | 7.17 |
| 4.3 | 12.18 |
| 8.0 | 21.00 |
| 15.0 | 36.57 |
| 22.5 | 52.88 |
| 30.0 | 69.52 |
| 37.5 | 88.30 |
| 45.0 | 108.90 |
| 52.5 | 125.90 |
| 60.0 | 144.27 |

The mean squared displacement of Rh, in Å²:

| Time (ps) | 1540 K |
| --- | --- |
| 0.1 | 0.17 |
| 0.2 | 0.42 |
| 0.4 | 1.03 |
| 0.7 | 1.93 |
| 1.2 | 3.25 |
| 2.3 | 5.63 |
| 4.3 | 9.29 |
| 8.0 | 15.47 |
| 15.0 | 27.05 |
| 22.5 | 40.11 |
| 30.0 | 54.81 |
| 37.5 | 69.36 |
| 45.0 | 84.63 |
| 52.5 | 99.24 |
| 60.0 | 114.42 |

The mean squared displacement of Cs, in Å²:

| Time (ps) | 1540 K |
| --- | --- |
| 0.1 | 0.26 |
| 0.2 | 0.90 |
| 0.4 | 2.49 |
| 0.7 | 4.61 |
| 1.2 | 7.58 |
| 2.3 | 13.60 |
| 4.3 | 24.14 |
| 8.0 | 44.73 |
| 15.0 | 83.18 |
| 22.5 | 123.60 |
| 30.0 | 167.77 |
| 37.5 | 211.00 |
| 45.0 | 253.77 |
| 52.5 | 299.66 |
| 60.0 | 344.80 |

D is a sixth of the slope between a tenth and four tenths of the run, with an error from resampling the atoms. The table has it in 10⁻⁵ cm²/s, which is a tenth of an Å²/ps.

| Element | 1540 K |
| --- | --- |
| Cl | 4.64 ± 0.27 |
| Sr | 4.04 ± 0.44 |
| Rh | 3.26 ± 0.33 |
| Cs | 9.71 ± 0.89 |

## Ionic conductivity

If the ions moved independently with their nominal charges, σ would be Σ N q² D / (V kT), which is 16.02 S/cm when q is in e, D in Å²/ps, V in Å³ and kT in eV. At 1540 K that is 16.02 × (168 × 1² × 0.4637 + 24 × 2² × 0.4038 + 24 × 3² × 0.3258 + 48 × 1² × 0.9712)/(11400 × 0.1327) = 2.47 S/cm. Ions that are bound in a complex move together and carry less. So the second value uses the growth of the squared total dipole, Σ q r, between 1 and 3 ps, in the place of 6 t Σ N q² D. Its error is from five blocks.

| T (K) | Independent (S/cm) | Dipole's growth over 6 t V (e²/Å ps) | Together (S/cm) |
| --- | --- | --- | --- |
| 1540 | 2.47 ± 0.11 | 9.06e-3 ± 1.13e-3 | 1.09 ± 0.14 |

## Viscosity

The viscosity is V/kT times the integral of a shear stress's correlation with itself. Five independent shear stresses were followed, each in two halves of the run, and the error is the standard error of those ten. The table has the integral in mPa s against its upper limit.

| Limit (ps) | 1540 K |
| --- | --- |
| 0.2 | 0.54 ± 0.01 |
| 0.4 | 0.68 ± 0.03 |
| 0.6 | 0.75 ± 0.04 |
| 0.8 | 0.80 ± 0.04 |
| 1.0 | 0.84 ± 0.05 |
| 1.2 | 0.86 ± 0.06 |
| 1.4 | 0.88 ± 0.06 |
| 1.6 | 0.90 ± 0.06 |
| 1.8 | 0.91 ± 0.07 |
| 2.0 | 0.92 ± 0.08 |
| 2.2 | 0.93 ± 0.08 |
| 2.4 | 0.91 ± 0.09 |
| 2.6 | 0.89 ± 0.09 |
| 2.8 | 0.88 ± 0.10 |
| 3.0 | 0.88 ± 0.11 |
| 3.2 | 0.90 ± 0.11 |
| 3.4 | 0.88 ± 0.12 |
| 3.6 | 0.86 ± 0.12 |
| 3.8 | 0.84 ± 0.13 |
| 4.0 | 0.82 ± 0.14 |

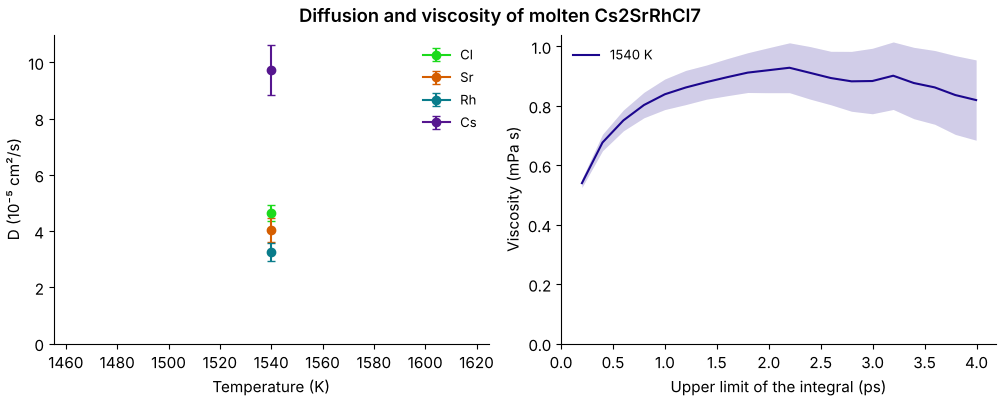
Each element's diffusion coefficient in molten Cs2SrRhCl7 at the one temperature that was kept (left), and the Green–Kubo integral of its shear stress with its standard error (right). Its noise grows with the limit, so a viscosity is read from the first stretch that rises by under 15%, if there is one, and leaves out any later drift.

Noise grows with the limit, so the value taken is the mean over the first stretch, from 0.6, 1, 1.4 or 2 ps to twice that, in which the integral rises by under 15%. Half that stretch's change is added to its error in quadrature. Failing such a stretch the last is used, and gives only a lower limit if the rise is larger than the error. At 1540 K it is 0.81 ± 0.07 mPa s, from 0.6 to 1.2 ps.
